# Ion migration and ionic conductivity: Cs2SrRhCl7, polymorph S1

The nominal charges in Cs2SrRhCl7 are Cs +1, Sr +2, Rh +3 and Cl -1.

Barriers to a vacancy's hops by the climbing-image nudged elastic band, and its diffusion by molecular dynamics, in a learned interatomic potential that is given the cell's charge. It asks whether any ion moves easily enough to conduct. Only single vacancies are followed. Interstitials, the cost of making a vacancy, its trapping by dopants, grain boundaries and electronic conduction are left out, and the nuclei are classical. Runs with vacancies were made only for Cl, which needn't be the most mobile ion. One hop of Cl was checked in DFT.

Polymorph S1 has several orderings. Only S1 was run, and it stands for orderings that have 100% of the weight at 300 K. No run is long enough for the orderings to come to equilibrium, so each keeps the one that it began with unless atoms are seen to move.

## The cell

The hops below are between the numbered atoms of the cell as the potential relaxed it.

Relaxed again in the learned potential, the cell has 22 atoms, with a = 6.703, b = 7.208 and c = 13.614 Å, α = 90.0°, β = 103.9° and γ = 90.0°. Its volume is 29.029 Å³ per atom, 1.5% less than in r²SCAN+rVV10. This is the smallest cell with its shortest edges, and all directions below refer to it.

| Atom | Element | x | y | z |
| --- | --- | --- | --- | --- |
| 1 | Cl | 0.2396 | 0.2482 | 0.9755 |
| 2 | Cl | 0.9017 | 0.4822 | 0.8050 |
| 3 | Cl | 0.0438 | 0.2559 | 0.6215 |
| 4 | Cl | 0.0983 | 0.9822 | 0.1950 |
| 5 | Cl | 0.3929 | 0.4809 | 0.7980 |
| 6 | Cl | 0.7604 | 0.7482 | 0.0245 |
| 7 | Cl | 0.6071 | 0.9809 | 0.2020 |
| 8 | Cl | 0.1022 | 0.5236 | 0.1996 |
| 9 | Cl | 0.3920 | 0.0252 | 0.7931 |
| 10 | Cl | 0.5168 | 0.5723 | 0.5281 |
| 11 | Cl | 0.8978 | 0.0236 | 0.8004 |
| 12 | Cl | 0.6080 | 0.5252 | 0.2069 |
| 13 | Cl | 0.4832 | 0.0723 | 0.4719 |
| 14 | Cl | 0.9562 | 0.7559 | 0.3785 |
| 15 | Sr | 0.5889 | 0.2614 | 0.6626 |
| 16 | Sr | 0.4111 | 0.7614 | 0.3374 |
| 17 | Rh | 0.1459 | 0.2524 | 0.8001 |
| 18 | Rh | 0.8541 | 0.7524 | 0.1999 |
| 19 | Cs | 0.2459 | 0.7516 | 0.9896 |
| 20 | Cs | 0.7541 | 0.2516 | 0.0104 |
| 21 | Cs | 0.9448 | 0.2493 | 0.3735 |
| 22 | Cs | 0.0552 | 0.7493 | 0.6265 |

## Hops of a Cl vacancy

Taking out one Cl ion leaves a cell of charge +1, by the nominal charges, and that was given to the potential. The box was 3×2×1 cells, with 132 sites and a width of 13.2 Å. All energies are differences at one charge. In P2_1 the cell's 14 Cl sites are of 7 kinds, with 90 distinct hops of up to 6.5 Å. The shortest, and any others needed to join the sites, were calculated, 37 in all. A longer hop, or a way through another element's sites, can be easier, so the barriers below are upper bounds in that respect.

For each hop both ends were relaxed, and a band of seven images between them was relaxed with its highest image climbing to the saddle, until no nudged force was over 0.03 eV/Å. Each band follows, with the moving ion's fractional coordinates. Energies are measured from the lowest point of all the bands, which is the vacancy's lowest form and can lie between two sites. A band can settle on a ridge or fail to converge, so those that failed, and those within 0.25 eV of the highest crossing, were tried twice more from other starts. The lowest is kept.

Hop 1 takes the ion from the site of atom 9 in cell [0 0 0] to that of atom 5. At the highest image its neighbours are Rh at 2.29, Sr at 2.81, Cl at 3.21, Cl at 3.31, Cs at 3.36, Cl at 3.43 Å. The tries that converged had saddles at 1.179, 1.178 and 1.181 eV.

| Path (Å) | x | y | z | Energy (eV) |
| --- | --- | --- | --- | --- |
| 0.00 | 0.412 | 0.044 | 0.803 | 0.638 |
| 0.65 | 0.407 | 0.064 | 0.793 | 0.670 |
| 1.30 | 0.412 | 0.101 | 0.784 | 0.745 |
| 1.93 | 0.439 | 0.170 | 0.786 | 1.020 |
| 2.55 | 0.450 | 0.246 | 0.788 | 1.178 |
| 3.22 | 0.436 | 0.330 | 0.788 | 0.997 |
| 3.89 | 0.409 | 0.403 | 0.789 | 0.734 |
| 4.55 | 0.410 | 0.438 | 0.800 | 0.666 |
| 5.21 | 0.416 | 0.460 | 0.810 | 0.617 |

Hop 2 takes the ion from the site of atom 11 in cell [−1 0 0] to that of atom 3. At the highest image its neighbours are Rh at 2.34, Sr at 2.88, Cl at 3.24, Cs at 3.27, Cl at 3.31, Cl at 3.66 Å. The tries that converged had saddles at 0.917, 0.910 and 0.914 eV.

| Path (Å) | x | y | z | Energy (eV) |
| --- | --- | --- | --- | --- |
| 0.00 | -0.111 | 0.030 | 0.778 | 0.668 |
| 0.45 | -0.113 | 0.029 | 0.770 | 0.673 |
| 0.91 | -0.117 | 0.030 | 0.754 | 0.691 |
| 1.40 | -0.121 | 0.039 | 0.728 | 0.751 |
| 1.89 | -0.119 | 0.057 | 0.697 | 0.851 |
| 2.39 | -0.107 | 0.085 | 0.667 | 0.910 |
| 3.09 | -0.072 | 0.136 | 0.640 | 0.766 |
| 3.79 | -0.030 | 0.191 | 0.631 | 0.625 |
| 4.48 | -0.009 | 0.221 | 0.629 | 0.608 |

Hop 3 takes the ion from the site of atom 2 in cell [−1 0 0] to that of atom 1. At the highest image its neighbours are Rh at 2.25, Cl at 3.18, Cl at 3.22, Cs at 3.25, Cs at 3.25, Cl at 3.75 Å. The tries that converged had saddles at 1.197, 1.191 and 1.183 eV.

| Path (Å) | x | y | z | Energy (eV) |
| --- | --- | --- | --- | --- |
| 0.00 | -0.095 | 0.477 | 0.807 | 0.543 |
| 0.66 | -0.079 | 0.471 | 0.820 | 0.562 |
| 1.31 | -0.038 | 0.460 | 0.850 | 0.715 |
| 1.96 | 0.019 | 0.438 | 0.889 | 1.009 |
| 2.59 | 0.082 | 0.404 | 0.923 | 1.183 |
| 3.13 | 0.137 | 0.367 | 0.946 | 1.061 |
| 3.67 | 0.189 | 0.325 | 0.961 | 0.797 |
| 4.20 | 0.226 | 0.282 | 0.971 | 0.644 |
| 4.73 | 0.238 | 0.258 | 0.975 | 0.627 |

Hop 4 takes the ion from the site of atom 5 in cell [0 0 0] to that of atom 1. At the highest image its neighbours are Rh at 2.26, Cl at 3.19, Cl at 3.22, Cs at 3.25, Cs at 3.29, Cl at 3.66 Å. The tries that converged had saddles at 1.156, 1.159 and 1.160 eV.

| Path (Å) | x | y | z | Energy (eV) |
| --- | --- | --- | --- | --- |
| 0.00 | 0.392 | 0.478 | 0.800 | 0.543 |
| 0.59 | 0.390 | 0.471 | 0.808 | 0.572 |
| 1.17 | 0.388 | 0.466 | 0.837 | 0.775 |
| 1.73 | 0.380 | 0.447 | 0.870 | 1.045 |
| 2.29 | 0.360 | 0.417 | 0.899 | 1.156 |
| 3.01 | 0.316 | 0.364 | 0.931 | 0.985 |
| 3.74 | 0.270 | 0.310 | 0.956 | 0.742 |
| 4.45 | 0.248 | 0.275 | 0.972 | 0.665 |
| 5.17 | 0.235 | 0.261 | 0.976 | 0.637 |

Hop 5 takes the ion from the site of atom 11 in cell [0 0 0] to that of atom 2. At the highest image its neighbours are Rh at 2.29, Sr at 2.83, Cl at 3.21, Cl at 3.32, Cs at 3.38, Cl at 3.41 Å. The tries that converged had saddles at 1.164, 1.159 and 1.161 eV.

| Path (Å) | x | y | z | Energy (eV) |
| --- | --- | --- | --- | --- |
| 0.00 | 0.886 | 0.043 | 0.806 | 0.626 |
| 0.88 | 0.879 | 0.070 | 0.792 | 0.674 |
| 1.75 | 0.850 | 0.142 | 0.787 | 0.895 |
| 2.60 | 0.833 | 0.246 | 0.790 | 1.159 |
| 3.15 | 0.843 | 0.315 | 0.791 | 1.037 |
| 3.69 | 0.865 | 0.378 | 0.790 | 0.801 |
| 4.23 | 0.884 | 0.424 | 0.793 | 0.692 |
| 4.79 | 0.887 | 0.440 | 0.804 | 0.645 |
| 5.35 | 0.888 | 0.457 | 0.810 | 0.605 |

Hop 6 takes the ion from the site of atom 11 in cell [−1 0 0] to that of atom 1. At the highest image its neighbours are Rh at 2.26, Cl at 3.21, Cl at 3.23, Cs at 3.25, Cs at 3.28, Cl at 3.78 Å. The tries that converged had saddles at 1.176, 1.177 and 1.187 eV.

| Path (Å) | x | y | z | Energy (eV) |
| --- | --- | --- | --- | --- |
| 0.00 | -0.098 | 0.027 | 0.802 | 0.544 |
| 0.67 | -0.084 | 0.028 | 0.814 | 0.563 |
| 1.35 | -0.044 | 0.031 | 0.843 | 0.691 |
| 2.02 | 0.016 | 0.052 | 0.884 | 0.973 |
| 2.71 | 0.083 | 0.087 | 0.921 | 1.176 |
| 3.25 | 0.139 | 0.123 | 0.943 | 1.061 |
| 3.79 | 0.193 | 0.167 | 0.959 | 0.793 |
| 4.35 | 0.229 | 0.210 | 0.969 | 0.634 |
| 4.92 | 0.241 | 0.239 | 0.976 | 0.608 |

Hop 7 takes the ion from the site of atom 3 in cell [1 0 0] to that of atom 2. At the highest image its neighbours are Rh at 2.34, Sr at 2.90, Cl at 3.26, Cl at 3.31, Cs at 3.32, Cl at 3.73 Å. The tries that converged had saddles at 0.842, 0.855 and 0.845 eV.

| Path (Å) | x | y | z | Energy (eV) |
| --- | --- | --- | --- | --- |
| 0.00 | 1.002 | 0.276 | 0.628 | 0.626 |
| 0.87 | 0.993 | 0.298 | 0.630 | 0.627 |
| 1.74 | 0.982 | 0.321 | 0.632 | 0.613 |
| 2.60 | 0.942 | 0.373 | 0.637 | 0.680 |
| 3.46 | 0.897 | 0.437 | 0.667 | 0.842 |
| 4.23 | 0.884 | 0.474 | 0.714 | 0.722 |
| 5.02 | 0.889 | 0.486 | 0.758 | 0.633 |
| 5.82 | 0.893 | 0.482 | 0.776 | 0.649 |
| 6.62 | 0.895 | 0.481 | 0.787 | 0.645 |

Hop 8 takes the ion from the site of atom 5 in cell [1 0 0] to that of atom 2. At the highest image its neighbours are Rh at 2.25, Cl at 3.18, Cs at 3.19, Cs at 3.20, Cl at 3.24, Cl at 3.82 Å. The tries that converged had saddles at 1.468, 1.462 and 1.458 eV.

| Path (Å) | x | y | z | Energy (eV) |
| --- | --- | --- | --- | --- |
| 0.00 | 1.381 | 0.485 | 0.795 | 0.626 |
| 0.60 | 1.362 | 0.496 | 0.796 | 0.657 |
| 1.21 | 1.308 | 0.524 | 0.803 | 0.877 |
| 1.83 | 1.232 | 0.550 | 0.808 | 1.254 |
| 2.46 | 1.146 | 0.560 | 0.811 | 1.458 |
| 3.07 | 1.062 | 0.551 | 0.812 | 1.278 |
| 3.69 | 0.983 | 0.525 | 0.810 | 0.900 |
| 4.33 | 0.928 | 0.495 | 0.801 | 0.675 |
| 4.96 | 0.907 | 0.485 | 0.799 | 0.639 |

Hop 9 takes the ion from the site of atom 9 in cell [0 0 0] to that of atom 1. At the highest image its neighbours are Rh at 2.25, Cl at 3.21, Cl at 3.24, Cs at 3.24, Cs at 3.26, Cl at 3.71 Å. The tries that converged had saddles at 1.205, 1.208 and 1.204 eV.

| Path (Å) | x | y | z | Energy (eV) |
| --- | --- | --- | --- | --- |
| 0.00 | 0.389 | 0.027 | 0.794 | 0.543 |
| 0.67 | 0.393 | 0.028 | 0.811 | 0.560 |
| 1.34 | 0.384 | 0.032 | 0.842 | 0.701 |
| 1.99 | 0.367 | 0.050 | 0.882 | 1.005 |
| 2.65 | 0.339 | 0.082 | 0.918 | 1.204 |
| 3.17 | 0.306 | 0.116 | 0.940 | 1.092 |
| 3.70 | 0.268 | 0.158 | 0.957 | 0.832 |
| 4.23 | 0.240 | 0.202 | 0.968 | 0.658 |
| 4.78 | 0.229 | 0.237 | 0.976 | 0.616 |

Hop 10 takes the ion from the site of atom 9 in cell [0 0 0] to that of atom 3. At the highest image its neighbours are Rh at 2.34, Sr at 2.90, Cl at 3.25, Cs at 3.32, Cl at 3.32, Cl at 3.68 Å. The tries that converged had saddles at 0.874, 0.858 and 0.859 eV.

| Path (Å) | x | y | z | Energy (eV) |
| --- | --- | --- | --- | --- |
| 0.00 | 0.382 | 0.029 | 0.776 | 0.669 |
| 0.67 | 0.375 | 0.028 | 0.767 | 0.654 |
| 1.33 | 0.355 | 0.029 | 0.744 | 0.674 |
| 1.98 | 0.317 | 0.047 | 0.704 | 0.777 |
| 2.62 | 0.267 | 0.081 | 0.667 | 0.858 |
| 3.26 | 0.212 | 0.130 | 0.642 | 0.744 |
| 3.90 | 0.164 | 0.185 | 0.632 | 0.624 |
| 4.54 | 0.145 | 0.213 | 0.630 | 0.609 |
| 5.17 | 0.131 | 0.223 | 0.629 | 0.617 |

Hop 11 takes the ion from the site of atom 11 in cell [−1 0 0] to that of atom 9. At the highest image its neighbours are Rh at 2.25, Cs at 3.18, Cl at 3.18, Cs at 3.20, Cl at 3.24, Cl at 3.79 Å. The tries that converged had saddles at 1.476, 1.469 and 1.474 eV.

| Path (Å) | x | y | z | Energy (eV) |
| --- | --- | --- | --- | --- |
| 0.00 | -0.098 | 0.021 | 0.793 | 0.617 |
| 0.61 | -0.067 | 0.005 | 0.801 | 0.681 |
| 1.21 | -0.006 | -0.024 | 0.812 | 0.930 |
| 1.81 | 0.070 | -0.048 | 0.815 | 1.293 |
| 2.40 | 0.150 | -0.056 | 0.815 | 1.469 |
| 3.01 | 0.233 | -0.047 | 0.813 | 1.278 |
| 3.60 | 0.307 | -0.023 | 0.808 | 0.907 |
| 4.20 | 0.362 | 0.005 | 0.798 | 0.663 |
| 4.80 | 0.384 | 0.020 | 0.791 | 0.609 |

Hop 12 takes the ion from the site of atom 5 in cell [0 0 0] to that of atom 3. At the highest image its neighbours are Rh at 2.34, Sr at 2.91, Cl at 3.26, Cl at 3.31, Cs at 3.35, Cl at 3.68 Å. The tries that converged had saddles at 0.863, 0.850 and 0.851 eV.

| Path (Å) | x | y | z | Energy (eV) |
| --- | --- | --- | --- | --- |
| 0.00 | 0.386 | 0.479 | 0.784 | 0.667 |
| 1.01 | 0.371 | 0.485 | 0.768 | 0.637 |
| 2.01 | 0.330 | 0.479 | 0.722 | 0.694 |
| 3.00 | 0.256 | 0.433 | 0.661 | 0.850 |
| 3.61 | 0.205 | 0.387 | 0.638 | 0.760 |
| 4.23 | 0.163 | 0.340 | 0.630 | 0.663 |
| 4.87 | 0.143 | 0.311 | 0.629 | 0.645 |
| 5.50 | 0.132 | 0.292 | 0.628 | 0.641 |
| 6.15 | 0.117 | 0.276 | 0.627 | 0.636 |

Hop 13 takes the ion from the site of atom 12 in cell [0 0 0] to that of atom 8. At the highest image its neighbours are Sr at 2.77, Cs at 3.53, Cl at 3.72, Rh at 3.73, Rh at 3.74, Cl at 3.83 Å. The tries that converged had saddles at 1.525, 1.517 and 1.522 eV.

| Path (Å) | x | y | z | Energy (eV) |
| --- | --- | --- | --- | --- |
| 0.00 | 0.578 | 0.537 | 0.203 | 0.607 |
| 0.73 | 0.548 | 0.540 | 0.205 | 0.662 |
| 1.46 | 0.457 | 0.527 | 0.211 | 1.226 |
| 2.18 | 0.360 | 0.510 | 0.216 | 1.517 |
| 2.62 | 0.298 | 0.518 | 0.213 | 1.413 |
| 3.06 | 0.237 | 0.532 | 0.210 | 1.083 |
| 3.50 | 0.178 | 0.541 | 0.206 | 0.722 |
| 3.94 | 0.148 | 0.540 | 0.204 | 0.635 |
| 4.39 | 0.133 | 0.538 | 0.203 | 0.617 |

Hop 14 takes the ion from the site of atom 7 in cell [0 0 0] to that of atom 4. At the highest image its neighbours are Sr at 2.77, Cs at 3.43, Cl at 3.62, Rh at 3.67, Rh at 3.68, Cl at 3.75 Å. The tries that converged had saddles at 1.576, 1.577 and 1.578 eV.

| Path (Å) | x | y | z | Energy (eV) |
| --- | --- | --- | --- | --- |
| 0.00 | 0.576 | 0.969 | 0.198 | 0.626 |
| 0.61 | 0.559 | 0.964 | 0.199 | 0.646 |
| 1.23 | 0.520 | 0.960 | 0.201 | 0.773 |
| 1.83 | 0.439 | 0.975 | 0.204 | 1.346 |
| 2.43 | 0.356 | 0.987 | 0.206 | 1.576 |
| 3.02 | 0.273 | 0.975 | 0.204 | 1.357 |
| 3.62 | 0.190 | 0.960 | 0.200 | 0.794 |
| 4.24 | 0.147 | 0.963 | 0.198 | 0.657 |
| 4.86 | 0.129 | 0.967 | 0.198 | 0.636 |

Hop 15 takes the ion from the site of atom 13 in cell [0 0 0] to that of atom 10. At the highest image its neighbours are Sr at 2.83, Cs at 3.59, Cs at 3.77, Cl at 3.85, Sr at 3.86, Sr at 3.96 Å. The tries that converged had saddles at 0.162, 0.163 and 0.162 eV.

| Path (Å) | x | y | z | Energy (eV) |
| --- | --- | --- | --- | --- |
| 0.00 | 0.474 | 0.107 | 0.471 | 0.007 |
| 0.36 | 0.474 | 0.130 | 0.466 | 0.017 |
| 0.70 | 0.475 | 0.166 | 0.460 | 0.059 |
| 1.04 | 0.475 | 0.208 | 0.458 | 0.125 |
| 1.38 | 0.475 | 0.250 | 0.458 | 0.162 |
| 1.86 | 0.475 | 0.311 | 0.458 | 0.114 |
| 2.35 | 0.475 | 0.369 | 0.464 | 0.024 |
| 2.84 | 0.473 | 0.408 | 0.473 | 0.000 |
| 3.32 | 0.477 | 0.435 | 0.481 | 0.006 |

Hop 16 takes the ion from the site of atom 4 in cell [0 −1 1] to that of atom 1. At the highest image its neighbours are Cs at 3.16, Cs at 3.23, Cl at 3.27, Cl at 3.57, Rh at 3.67, Cl at 3.73 Å. The tries that converged had saddles at 2.341, 2.333 and 2.336 eV.

| Path (Å) | x | y | z | Energy (eV) |
| --- | --- | --- | --- | --- |
| 0.00 | 0.100 | -0.015 | 1.191 | 0.543 |
| 0.81 | 0.107 | -0.004 | 1.184 | 0.577 |
| 1.62 | 0.106 | 0.017 | 1.159 | 0.794 |
| 2.41 | 0.122 | 0.057 | 1.114 | 1.689 |
| 3.20 | 0.163 | 0.114 | 1.076 | 2.333 |
| 3.92 | 0.182 | 0.151 | 1.033 | 1.851 |
| 4.64 | 0.198 | 0.191 | 0.990 | 0.812 |
| 5.36 | 0.222 | 0.229 | 0.978 | 0.639 |
| 6.08 | 0.236 | 0.241 | 0.977 | 0.626 |

Hop 17 takes the ion from the site of atom 8 in cell [0 1 0] to that of atom 4. At the highest image its neighbours are Cs at 3.21, Cs at 3.35, Cl at 3.58, Cl at 3.75, Cl at 3.80, Rh at 3.91 Å. The tries that converged had saddles at 2.317, 2.271 and 2.269 eV.

| Path (Å) | x | y | z | Energy (eV) |
| --- | --- | --- | --- | --- |
| 0.00 | 0.101 | 1.522 | 0.199 | 0.626 |
| 0.85 | 0.095 | 1.511 | 0.202 | 0.639 |
| 1.70 | 0.089 | 1.468 | 0.207 | 0.782 |
| 2.53 | 0.101 | 1.364 | 0.216 | 1.752 |
| 3.35 | 0.121 | 1.258 | 0.220 | 2.269 |
| 4.23 | 0.097 | 1.145 | 0.216 | 1.677 |
| 5.11 | 0.087 | 1.039 | 0.206 | 0.743 |
| 6.00 | 0.090 | 1.001 | 0.200 | 0.633 |
| 6.90 | 0.095 | 0.982 | 0.195 | 0.608 |

Hop 18 takes the ion from the site of atom 12 in cell [0 1 0] to that of atom 7. At the highest image its neighbours are Cs at 3.21, Cs at 3.33, Cl at 3.64, Cl at 3.74, Cl at 3.77, Rh at 3.92 Å. The tries that converged had saddles at 2.309, 2.314 and 2.297 eV.

| Path (Å) | x | y | z | Energy (eV) |
| --- | --- | --- | --- | --- |
| 0.00 | 0.609 | 1.526 | 0.206 | 0.636 |
| 0.80 | 0.610 | 1.509 | 0.205 | 0.658 |
| 1.61 | 0.622 | 1.465 | 0.211 | 0.821 |
| 2.42 | 0.616 | 1.363 | 0.219 | 1.794 |
| 3.24 | 0.600 | 1.258 | 0.223 | 2.297 |
| 4.04 | 0.616 | 1.153 | 0.220 | 1.811 |
| 4.86 | 0.626 | 1.049 | 0.211 | 0.807 |
| 5.70 | 0.617 | 1.004 | 0.205 | 0.641 |
| 6.54 | 0.609 | 0.980 | 0.201 | 0.617 |

Hop 19 takes the ion from the site of atom 11 in cell [0 1 −1] to that of atom 6. At the highest image its neighbours are Cs at 3.17, Cs at 3.23, Cl at 3.31, Cl at 3.57, Rh at 3.62, Cl at 3.71 Å. The tries that converged had saddles at 2.315, 2.303 and 2.321 eV.

| Path (Å) | x | y | z | Energy (eV) |
| --- | --- | --- | --- | --- |
| 0.00 | 0.896 | 1.021 | -0.197 | 0.543 |
| 0.88 | 0.892 | 1.009 | -0.187 | 0.580 |
| 1.74 | 0.895 | 0.989 | -0.161 | 0.798 |
| 2.58 | 0.881 | 0.953 | -0.114 | 1.586 |
| 3.41 | 0.835 | 0.894 | -0.076 | 2.303 |
| 4.17 | 0.816 | 0.855 | -0.030 | 1.768 |
| 4.93 | 0.796 | 0.807 | 0.012 | 0.745 |
| 5.67 | 0.776 | 0.769 | 0.021 | 0.610 |
| 6.41 | 0.765 | 0.756 | 0.023 | 0.607 |

Hop 20 takes the ion from the site of atom 7 in cell [0 −1 1] to that of atom 1. At the highest image its neighbours are Cs at 3.15, Cs at 3.24, Cl at 3.24, Cl at 3.58, Rh at 3.70, Cl at 3.75 Å. The tries that converged had saddles at 2.391, 2.397 and 2.399 eV.

| Path (Å) | x | y | z | Energy (eV) |
| --- | --- | --- | --- | --- |
| 0.00 | 0.604 | -0.016 | 1.200 | 0.543 |
| 0.88 | 0.585 | -0.008 | 1.188 | 0.562 |
| 1.75 | 0.560 | 0.010 | 1.165 | 0.753 |
| 2.60 | 0.500 | 0.054 | 1.118 | 1.667 |
| 3.44 | 0.417 | 0.115 | 1.079 | 2.391 |
| 4.17 | 0.354 | 0.152 | 1.035 | 1.896 |
| 4.90 | 0.294 | 0.193 | 0.993 | 0.843 |
| 5.62 | 0.260 | 0.227 | 0.980 | 0.657 |
| 6.33 | 0.247 | 0.239 | 0.976 | 0.637 |

Hop 21 takes the ion from the site of atom 10 in cell [0 0 0] to that of atom 5. At the highest image its neighbours are Sr at 2.72, Cs at 3.30, Cl at 3.55, Rh at 3.75, Cl at 3.79, Cl at 4.02 Å. The tries that converged had saddles at 1.072, 1.081 and 1.073 eV.

| Path (Å) | x | y | z | Energy (eV) |
| --- | --- | --- | --- | --- |
| 0.00 | 0.506 | 0.576 | 0.537 | 0.637 |
| 0.75 | 0.481 | 0.570 | 0.540 | 0.665 |
| 1.51 | 0.442 | 0.557 | 0.541 | 0.702 |
| 2.29 | 0.405 | 0.548 | 0.574 | 0.906 |
| 3.08 | 0.380 | 0.530 | 0.619 | 1.072 |
| 3.92 | 0.349 | 0.496 | 0.668 | 0.758 |
| 4.79 | 0.349 | 0.484 | 0.725 | 0.175 |
| 5.66 | 0.369 | 0.485 | 0.764 | 0.035 |
| 6.55 | 0.388 | 0.481 | 0.788 | 0.007 |

Hop 22 takes the ion from the site of atom 12 in cell [0 0 1] to that of atom 1. At the highest image its neighbours are Cs at 3.16, Cs at 3.24, Cl at 3.26, Cl at 3.57, Rh at 3.68, Cl at 3.75 Å. The tries that converged had saddles at 2.375, 2.369 and 2.370 eV.

| Path (Å) | x | y | z | Energy (eV) |
| --- | --- | --- | --- | --- |
| 0.00 | 0.605 | 0.522 | 1.204 | 0.544 |
| 0.92 | 0.586 | 0.513 | 1.193 | 0.559 |
| 1.83 | 0.562 | 0.494 | 1.168 | 0.745 |
| 2.73 | 0.503 | 0.453 | 1.120 | 1.561 |
| 3.62 | 0.413 | 0.389 | 1.080 | 2.369 |
| 4.37 | 0.349 | 0.350 | 1.035 | 1.847 |
| 5.11 | 0.288 | 0.303 | 0.994 | 0.805 |
| 5.83 | 0.257 | 0.265 | 0.982 | 0.629 |
| 6.55 | 0.246 | 0.253 | 0.977 | 0.617 |

Hop 23 takes the ion from the site of atom 13 in cell [−1 0 0] to that of atom 3. At the highest image its neighbours are Sr at 2.78, Cs at 3.27, Cs at 3.34, Cl at 3.54, Cl at 3.72, Rh at 3.77 Å. The tries that converged had saddles at 0.949, 0.947 and 0.958 eV.

| Path (Å) | x | y | z | Energy (eV) |
| --- | --- | --- | --- | --- |
| 0.00 | -0.460 | 0.057 | 0.483 | 0.666 |
| 0.82 | -0.398 | 0.035 | 0.497 | 0.644 |
| 1.66 | -0.380 | 0.043 | 0.497 | 0.633 |
| 2.47 | -0.312 | 0.067 | 0.510 | 0.752 |
| 3.28 | -0.224 | 0.117 | 0.541 | 0.947 |
| 4.05 | -0.140 | 0.163 | 0.575 | 0.705 |
| 4.84 | -0.058 | 0.218 | 0.604 | 0.138 |
| 5.64 | -0.013 | 0.249 | 0.614 | 0.025 |
| 6.43 | 0.018 | 0.258 | 0.620 | 0.006 |

Hop 24 takes the ion from the site of atom 10 in cell [0 0 0] to that of atom 2. At the highest image its neighbours are Sr at 2.72, Cs at 3.27, Cl at 3.55, Cl at 3.72, Rh at 3.75, Cl at 4.05 Å. The tries that converged had saddles at 1.103, 1.109 and 1.099 eV.

| Path (Å) | x | y | z | Energy (eV) |
| --- | --- | --- | --- | --- |
| 0.00 | 0.532 | 0.574 | 0.534 | 0.630 |
| 0.97 | 0.569 | 0.570 | 0.539 | 0.664 |
| 1.95 | 0.647 | 0.558 | 0.566 | 0.835 |
| 2.94 | 0.734 | 0.535 | 0.624 | 1.099 |
| 3.77 | 0.812 | 0.501 | 0.671 | 0.808 |
| 4.61 | 0.869 | 0.486 | 0.726 | 0.220 |
| 5.46 | 0.887 | 0.484 | 0.764 | 0.065 |
| 6.31 | 0.893 | 0.482 | 0.788 | 0.021 |
| 7.16 | 0.896 | 0.481 | 0.803 | 0.006 |

Hop 25 takes the ion from the site of atom 10 in cell [−1 0 0] to that of atom 3. At the highest image its neighbours are Sr at 2.78, Cs at 3.26, Cs at 3.33, Cl at 3.53, Rh at 3.72, Cl at 3.73 Å. The tries that converged had saddles at 0.958, 0.944 and 0.957 eV.

| Path (Å) | x | y | z | Energy (eV) |
| --- | --- | --- | --- | --- |
| 0.00 | -0.453 | 0.558 | 0.524 | 0.672 |
| 0.94 | -0.397 | 0.519 | 0.509 | 0.651 |
| 1.89 | -0.380 | 0.492 | 0.502 | 0.639 |
| 2.83 | -0.322 | 0.455 | 0.508 | 0.717 |
| 3.76 | -0.221 | 0.398 | 0.543 | 0.944 |
| 4.57 | -0.133 | 0.351 | 0.579 | 0.639 |
| 5.38 | -0.052 | 0.294 | 0.604 | 0.120 |
| 6.19 | -0.009 | 0.263 | 0.614 | 0.016 |
| 7.00 | 0.020 | 0.253 | 0.620 | 0.005 |

Hop 26 takes the ion from the site of atom 14 in cell [0 0 0] to that of atom 10. At the highest image its neighbours are Sr at 2.77, Cs at 3.23, Cs at 3.32, Cl at 3.50, Rh at 3.74, Cl at 3.76 Å. The tries that converged had saddles at 0.956, 0.949 and 0.956 eV.

| Path (Å) | x | y | z | Energy (eV) |
| --- | --- | --- | --- | --- |
| 0.00 | 0.936 | 0.760 | 0.378 | 0.007 |
| 0.76 | 0.900 | 0.759 | 0.380 | 0.009 |
| 1.52 | 0.875 | 0.749 | 0.384 | 0.034 |
| 2.27 | 0.837 | 0.713 | 0.395 | 0.181 |
| 2.99 | 0.784 | 0.663 | 0.422 | 0.746 |
| 3.71 | 0.737 | 0.619 | 0.453 | 0.949 |
| 4.44 | 0.685 | 0.574 | 0.481 | 0.774 |
| 5.15 | 0.630 | 0.545 | 0.499 | 0.608 |
| 5.85 | 0.593 | 0.542 | 0.506 | 0.598 |

Hop 27 takes the ion from the site of atom 14 in cell [0 −1 0] to that of atom 13. At the highest image its neighbours are Sr at 2.78, Cs at 3.24, Cs at 3.33, Cl at 3.52, Rh at 3.72, Cl at 3.75 Å. The tries that converged had saddles at 0.937, 0.971 and 0.946 eV.

| Path (Å) | x | y | z | Energy (eV) |
| --- | --- | --- | --- | --- |
| 0.00 | 0.964 | -0.249 | 0.381 | 0.008 |
| 0.98 | 0.897 | -0.242 | 0.382 | 0.009 |
| 1.95 | 0.860 | -0.222 | 0.391 | 0.073 |
| 2.91 | 0.797 | -0.160 | 0.414 | 0.524 |
| 3.85 | 0.736 | -0.105 | 0.456 | 0.937 |
| 4.99 | 0.651 | -0.040 | 0.497 | 0.651 |
| 6.12 | 0.612 | -0.017 | 0.501 | 0.604 |
| 7.25 | 0.576 | 0.027 | 0.489 | 0.631 |
| 8.37 | 0.497 | 0.062 | 0.476 | 0.667 |

Hop 28 takes the ion from the site of atom 12 in cell [0 0 0] to that of atom 10. At the highest image its neighbours are Sr at 2.72, Cs at 3.28, Cl at 3.53, Rh at 3.74, Cl at 3.79, Cl at 4.02 Å. The tries that converged had saddles at 1.079, 1.083 and 1.085 eV.

| Path (Å) | x | y | z | Energy (eV) |
| --- | --- | --- | --- | --- |
| 0.00 | 0.608 | 0.527 | 0.205 | 0.005 |
| 0.99 | 0.624 | 0.532 | 0.227 | 0.004 |
| 1.97 | 0.645 | 0.532 | 0.264 | 0.108 |
| 2.94 | 0.655 | 0.525 | 0.327 | 0.653 |
| 3.90 | 0.622 | 0.489 | 0.382 | 1.079 |
| 5.13 | 0.585 | 0.466 | 0.450 | 0.780 |
| 6.36 | 0.569 | 0.486 | 0.480 | 0.699 |
| 7.59 | 0.540 | 0.534 | 0.508 | 0.688 |
| 8.82 | 0.505 | 0.589 | 0.536 | 0.617 |

Hop 29 takes the ion from the site of atom 10 in cell [0 0 0] to that of atom 8. At the highest image its neighbours are Sr at 2.71, Cs at 3.23, Cl at 3.54, Cl at 3.67, Rh at 3.73, Cl at 4.05 Å. The tries that converged had saddles at 1.139, 1.143 and 1.139 eV.

| Path (Å) | x | y | z | Energy (eV) |
| --- | --- | --- | --- | --- |
| 0.00 | 0.535 | 0.586 | 0.536 | 0.607 |
| 1.27 | 0.482 | 0.524 | 0.505 | 0.671 |
| 2.55 | 0.431 | 0.469 | 0.477 | 0.682 |
| 3.82 | 0.376 | 0.459 | 0.449 | 0.773 |
| 5.11 | 0.269 | 0.482 | 0.373 | 1.139 |
| 6.12 | 0.175 | 0.523 | 0.316 | 0.657 |
| 7.13 | 0.126 | 0.532 | 0.254 | 0.127 |
| 8.14 | 0.110 | 0.532 | 0.219 | 0.017 |
| 9.15 | 0.105 | 0.527 | 0.197 | 0.005 |

Hop 31 takes the ion from the site of atom 11 in cell [−1 0 0] to that of atom 5. At the highest image its neighbours are Rh at 2.26, Cl at 3.16, Cl at 3.22, Cl at 3.25, Cs at 3.43, Cs at 3.57 Å. The tries that converged had saddles at 2.426 and 2.323 eV.

| Path (Å) | x | y | z | Energy (eV) |
| --- | --- | --- | --- | --- |
| 0.00 | -0.096 | 0.036 | 0.792 | 0.637 |
| 2.11 | -0.111 | 0.037 | 0.759 | 0.844 |
| 4.22 | -0.125 | 0.072 | 0.700 | 2.308 |
| 6.35 | -0.059 | 0.196 | 0.645 | 2.089 |
| 8.50 | 0.096 | 0.325 | 0.642 | 2.323 |
| 10.59 | 0.313 | 0.456 | 0.687 | 2.255 |
| 12.69 | 0.369 | 0.479 | 0.745 | 1.219 |
| 14.80 | 0.397 | 0.466 | 0.801 | 0.705 |
| 16.91 | 0.375 | 0.469 | 0.791 | 0.606 |

Hop 32 takes the ion from the site of atom 9 in cell [1 0 0] to that of atom 2. At the highest image its neighbours are Rh at 2.26, Cl at 3.17, Cl at 3.21, Cl at 3.28, Cs at 3.46, Cs at 3.54 Å. The tries that converged had saddles at 2.430, 2.373 and 2.425 eV.

| Path (Å) | x | y | z | Energy (eV) |
| --- | --- | --- | --- | --- |
| 0.00 | 1.379 | 0.036 | 0.788 | 0.626 |
| 2.23 | 1.368 | 0.037 | 0.759 | 0.802 |
| 4.47 | 1.316 | 0.078 | 0.691 | 2.318 |
| 6.70 | 1.192 | 0.218 | 0.639 | 2.187 |
| 8.94 | 1.048 | 0.326 | 0.636 | 2.373 |
| 11.24 | 0.870 | 0.463 | 0.690 | 2.294 |
| 13.54 | 0.878 | 0.482 | 0.759 | 1.024 |
| 15.84 | 0.903 | 0.467 | 0.802 | 0.708 |
| 18.12 | 0.912 | 0.468 | 0.792 | 0.614 |

Hop 33 takes the ion from the site of atom 11 in cell [0 0 0] to that of atom 5. At the highest image its neighbours are Sr at 2.70, Rh at 3.01, Cl at 3.07, Rh at 3.15, Cs at 3.16, Cl at 3.18 Å.

| Path (Å) | x | y | z | Energy (eV) |
| --- | --- | --- | --- | --- |
| 0.00 | 0.896 | 0.009 | 0.798 | 0.638 |
| 1.11 | 0.885 | 0.041 | 0.800 | 0.738 |
| 2.21 | 0.848 | 0.090 | 0.802 | 1.131 |
| 3.31 | 0.780 | 0.161 | 0.807 | 1.896 |
| 4.40 | 0.653 | 0.226 | 0.810 | 2.955 |
| 5.52 | 0.530 | 0.312 | 0.812 | 2.044 |
| 6.65 | 0.460 | 0.398 | 0.812 | 1.276 |
| 7.79 | 0.414 | 0.462 | 0.806 | 0.742 |
| 8.93 | 0.395 | 0.497 | 0.801 | 0.609 |

Hop 34 takes the ion from the site of atom 9 in cell [0 0 0] to that of atom 2. At the highest image its neighbours are Sr at 2.71, Rh at 2.97, Cl at 3.06, Cs at 3.17, Rh at 3.18, Cl at 3.18 Å.

| Path (Å) | x | y | z | Energy (eV) |
| --- | --- | --- | --- | --- |
| 0.00 | 0.395 | 0.008 | 0.796 | 0.626 |
| 1.15 | 0.405 | 0.039 | 0.797 | 0.734 |
| 2.29 | 0.440 | 0.084 | 0.798 | 1.074 |
| 3.42 | 0.516 | 0.153 | 0.805 | 1.796 |
| 4.56 | 0.654 | 0.219 | 0.812 | 2.926 |
| 5.75 | 0.782 | 0.314 | 0.815 | 1.985 |
| 6.95 | 0.852 | 0.404 | 0.814 | 1.233 |
| 8.16 | 0.891 | 0.466 | 0.808 | 0.730 |
| 9.35 | 0.903 | 0.498 | 0.803 | 0.614 |

Hop 36 takes the ion from the site of atom 6 in cell [0 −1 1] to that of atom 1. At the highest image its neighbours are Cs at 3.09, Cs at 3.09, Cl at 3.36, Rh at 3.37, Cl at 3.40, Rh at 3.41 Å.

| Path (Å) | x | y | z | Energy (eV) |
| --- | --- | --- | --- | --- |
| 0.00 | 0.760 | -0.249 | 1.023 | 0.544 |
| 1.09 | 0.742 | -0.215 | 1.025 | 0.610 |
| 2.17 | 0.704 | -0.166 | 1.029 | 0.876 |
| 3.26 | 0.623 | -0.091 | 1.031 | 1.551 |
| 4.34 | 0.504 | -0.004 | 0.996 | 2.775 |
| 5.44 | 0.383 | 0.085 | 0.964 | 1.580 |
| 6.54 | 0.301 | 0.159 | 0.969 | 0.919 |
| 7.64 | 0.259 | 0.213 | 0.975 | 0.620 |
| 8.72 | 0.240 | 0.246 | 0.977 | 0.543 |

Hop 37 takes the ion from the site of atom 6 in cell [−1 −1 1] to that of atom 1. At the highest image its neighbours are Cs at 3.13, Cs at 3.14, Rh at 3.23, Rh at 3.24, Cl at 3.43, Cl at 3.45 Å. The tries that converged had saddles at 2.460, 2.460 and 2.468 eV.

| Path (Å) | x | y | z | Energy (eV) |
| --- | --- | --- | --- | --- |
| 0.00 | -0.240 | -0.249 | 1.023 | 0.545 |
| 1.43 | -0.228 | -0.229 | 1.022 | 0.572 |
| 2.88 | -0.199 | -0.187 | 1.024 | 0.685 |
| 4.31 | -0.120 | -0.108 | 1.029 | 1.175 |
| 5.74 | -0.001 | 0.006 | 0.999 | 2.460 |
| 7.19 | 0.120 | 0.121 | 0.969 | 1.166 |
| 8.64 | 0.201 | 0.199 | 0.976 | 0.673 |
| 10.10 | 0.230 | 0.237 | 0.978 | 0.560 |
| 11.56 | 0.240 | 0.246 | 0.977 | 0.543 |

A hop's forward barrier is its saddle less its start, and its backward one the saddle less its end. The last column is the furthest that any other atom ends from where it began, which is large when the hop rearranges its surroundings.

| Hop | Length (Å) | Start (eV) | Saddle (eV) | End (eV) | Forward (eV) | Back (eV) | Steps | Others move (Å) |
| --- | --- | --- | --- | --- | --- | --- | --- | --- |
| 1 | 3.29 | 0.638 | 1.178 | 0.617 | 0.541 | 0.561 | 83 | 0.40 |
| 2 | 3.29 | 0.668 | 0.910 | 0.608 | 0.242 | 0.302 | 67 | 0.49 |
| 3 | 3.29 | 0.543 | 1.183 | 0.627 | 0.640 | 0.557 | 99 | 0.32 |
| 4 | 3.30 | 0.543 | 1.156 | 0.637 | 0.613 | 0.519 | 117 | 0.48 |
| 5 | 3.31 | 0.626 | 1.159 | 0.605 | 0.533 | 0.554 | 100 | 0.43 |
| 6 | 3.31 | 0.544 | 1.176 | 0.608 | 0.632 | 0.568 | 85 | 0.45 |
| 7 | 3.31 | 0.626 | 0.842 | 0.645 | 0.216 | 0.197 | 82 | 0.82 |
| 8 | 3.32 | 0.626 | 1.458 | 0.639 | 0.832 | 0.819 | 63 | 0.72 |
| 9 | 3.32 | 0.543 | 1.204 | 0.616 | 0.661 | 0.587 | 67 | 0.67 |
| 10 | 3.33 | 0.669 | 0.858 | 0.617 | 0.189 | 0.241 | 86 | 0.43 |
| 11 | 3.34 | 0.617 | 1.469 | 0.609 | 0.852 | 0.860 | 68 | 0.94 |
| 12 | 3.34 | 0.667 | 0.850 | 0.636 | 0.183 | 0.213 | 86 | 0.45 |
| 13 | 3.37 | 0.607 | 1.517 | 0.617 | 0.909 | 0.900 | 75 | 0.48 |
| 14 | 3.39 | 0.626 | 1.576 | 0.636 | 0.949 | 0.939 | 73 | 0.33 |
| 15 | 3.68 | 0.007 | 0.162 | 0.006 | 0.155 | 0.156 | 61 | 0.71 |
| 16 | 3.85 | 0.543 | 2.333 | 0.626 | 1.789 | 1.706 | 65 | 0.33 |
| 17 | 3.90 | 0.626 | 2.269 | 0.608 | 1.643 | 1.661 | 93 | 0.45 |
| 18 | 3.92 | 0.636 | 2.297 | 0.617 | 1.660 | 1.679 | 104 | 0.60 |
| 19 | 3.93 | 0.543 | 2.303 | 0.607 | 1.759 | 1.695 | 104 | 0.41 |
| 20 | 3.96 | 0.543 | 2.391 | 0.637 | 1.848 | 1.755 | 95 | 0.42 |
| 21 | 4.01 | 0.637 | 1.072 | 0.007 | 0.436 | 1.065 | 116 | 1.17 |
| 22 | 4.04 | 0.544 | 2.369 | 0.617 | 1.825 | 1.751 | 91 | 0.56 |
| 23 | 4.04 | 0.666 | 0.947 | 0.006 | 0.280 | 0.940 | 74 | 1.07 |
| 24 | 4.08 | 0.630 | 1.099 | 0.006 | 0.470 | 1.094 | 86 | 1.17 |
| 25 | 4.14 | 0.672 | 0.944 | 0.005 | 0.272 | 0.938 | 78 | 1.08 |
| 26 | 4.18 | 0.007 | 0.949 | 0.598 | 0.942 | 0.351 | 75 | 0.97 |
| 27 | 4.34 | 0.008 | 0.937 | 0.667 | 0.930 | 0.270 | 117 | 1.07 |
| 28 | 4.57 | 0.005 | 1.079 | 0.617 | 1.074 | 0.462 | 105 | 1.41 |
| 29 | 4.68 | 0.607 | 1.139 | 0.005 | 0.531 | 1.133 | 94 | 1.36 |
| 30 | 4.68 | did not converge |  |  |  |  |  |  |
| 31 | 4.68 | 0.637 | 2.323 | 0.606 | 1.686 | 1.716 | 223 | 0.91 |
| 32 | 4.68 | 0.626 | 2.373 | 0.614 | 1.747 | 1.760 | 258 | 1.02 |
| 33 | 4.72 | 0.638 | 2.955 | 0.609 | 2.317 | 2.346 | 68 | 0.48 |
| 34 | 4.72 | 0.626 | 2.926 | 0.614 | 2.300 | 2.312 | 97 | 0.51 |
| 35 | 4.83 | did not converge |  |  |  |  |  |  |
| 36 | 4.95 | 0.544 | 2.775 | 0.543 | 2.232 | 2.232 | 88 | 0.17 |
| 37 | 4.98 | 0.545 | 2.460 | 0.543 | 1.915 | 1.917 | 146 | 0.18 |

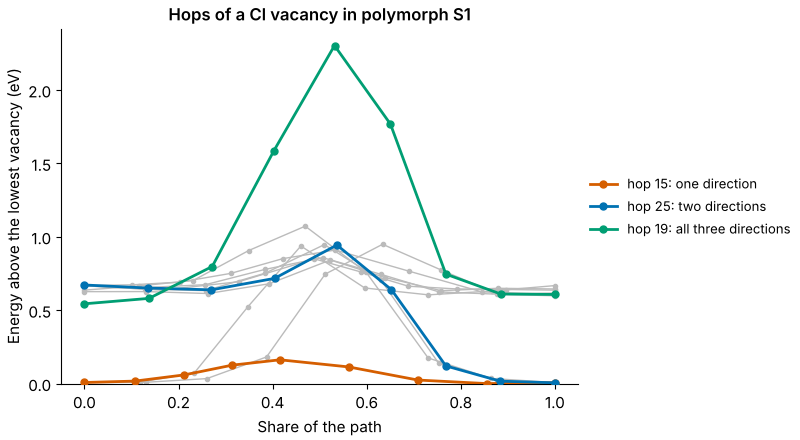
The energy along the ten lowest hops of a Cl vacancy in polymorph S1, and 1 more that opens a way across, with a point for each image of the band. The coloured ones are those that first open a way across the crystal.

The ends also give a vacancy's energy on each kind of site. Where the lowest and highest differ, the vacancy can relax in more than one way.

| Atoms | Lowest end (eV) | Highest end (eV) |
| --- | --- | --- |
| 10 and 13 | 0.005 | 0.008 |
| 1 and 6 | 0.543 | 0.545 |
| 3 and 14 | 0.598 | 0.672 |
| 8 and 11 | 0.605 | 0.609 |
| 9 and 12 | 0.614 | 0.617 |
| 2 and 4 | 0.626 | 0.630 |
| 5 and 7 | 0.636 | 0.639 |

An easy hop may only rattle a vacancy between two sites. So the hops and their copies under the symmetry were added in order of their saddles, until they joined a site to its own image in another cell. That saddle, measured from the lowest vacancy, is the barrier to crossing the crystal.

| Crosses | Barrier (eV) | Set by hop |
| --- | --- | --- |
| along [0 1 0] | 0.162 | 15 |
| within the (0 0 1) planes | 0.944 | 25 |
| in all three directions | 2.303 | 19 |

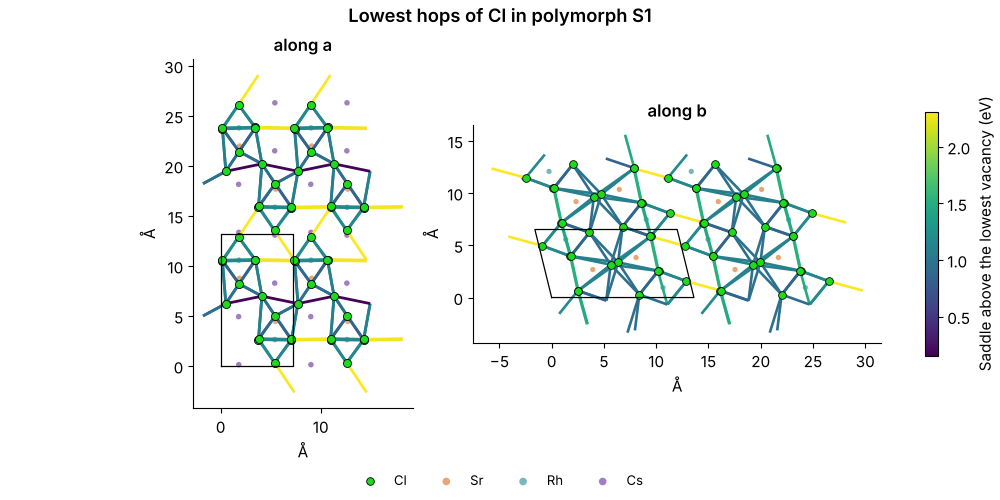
The Cl sites of polymorph S1 (outlined) and the hops between them whose saddles lie at most 2.30 eV above the lowest vacancy, drawn as straight lines and coloured by that height. They cross the crystal in all three directions. The black outline is the smallest cell (a, b, c = 6.70, 7.21, 13.61 Å; α, β, γ = 90°, 104°, 90°), whose axes needn't be the conventional cell's. Hops that overlap in projection may lie at different depths.

A vacancy's strain and charge reach its images, so the limiting hops were found again in 3×3×2 cells (396 sites, 19.5 Å wide). The largest of the changes in a hop's forward barrier, its backward barrier and its saddle's height above the band's lowest point is taken as the error, or 0.01 eV if it's less.

| Hop | The band's energies in the larger box (eV) | Forward and back there (eV) | In the first box (eV) |
| --- | --- | --- | --- |
| 15 | 0.000, 0.015, 0.070, 0.091, 0.071, 0.022, -0.006, -0.010, 0.001 | 0.091, 0.090 | 0.155, 0.156 |
| 19 | 0.000, 0.031, 0.259, 1.181, 1.772, 1.285, 0.295, 0.077, 0.053 | 1.772, 1.718 | 1.759, 1.695 |
| 25 | 0.000, -0.022, -0.037, 0.042, 0.252, -0.055, -0.612, -0.741, -0.770 | 0.252, 1.022 | 0.272, 0.938 |

In hop 25 the difference between the ends, or the band's dip below its start, changes by over 0.1 eV, so the vacancy relaxed differently in the larger box.

A Cl vacancy crosses the crystal along [0 1 0] over 0.16 ± 0.07 eV, within the (0 0 1) planes over 0.94 ± 0.08 eV and in all three directions over 2.30 ± 0.02 eV. The error is the change in the limiting hop's own barrier in a larger box,
  though a way in more directions may need an earlier row's hop too, and share its error. It leaves out any change in that hop's height above the lowest vacancy, and the potential's own error. Of the 37 bands, 2 did not converge and are left out, so an easier way may exist.

With no vacancies put in, the molecular dynamics of the perfect crystal resolved a D for Cl at 1350 K (only as an upper limit at 1350 K). At 1350 K it was at most 1.8 × 10⁻⁶ cm²/s, with 46 of 168 atoms beyond 2 Å and 0 beyond 6 Å. Of the other atoms 1% went beyond 2 Å.

## A check in DFT

Hop 15, which sets a crossing, was found again in 2×2×1 cells (87 atoms, 13.0 Å wide). VASP then gave the energies of its lower end and its saddle in r²SCAN+rVV10, at 600 eV on a 2×1×2 mesh, with the same charge and without relaxing again. The forces that DFT finds there show how far the geometries are from its own.

| Point | Energy (eV) | Gap (eV) | Largest force (eV/Å) | Root mean square (eV/Å) | On the ion (eV/Å) |
| --- | --- | --- | --- | --- | --- |
| Lower end | -1254.0684 | 2.01 | 0.154 | 0.098 | 0.034 |
| Saddle | -1253.9258 | 2.03 | 0.154 | 0.099 | 0.085 |

In the potential, that box's band has energies of 0.000, 0.007, 0.045, 0.116, 0.155, 0.118, 0.029, -0.004, -0.002 eV, so its barrier is 0.155 − (-0.002) = 0.157 eV. DFT's is -1253.9258 − (-1254.0684) = 0.143 eV.

For one limiting hop in a box of 87 atoms, r²SCAN+rVV10 gives 0.14 eV at the potential's geometries, where the potential gives 0.16. This is the hop's own barrier, from its lower end, which in the first box was 0.16 eV.

## Diffusion of Cl with vacancies

A perfect crystal this small has no vacancies, so 3 of its 168 Cl ions were taken out, the first at random and the rest far from it, and the cell was given a charge of +3. That stands for a doped sample whose dopants don't trap the vacancies. Each run had the lattice of the perfect crystal at its temperature, settled for 10 ps and was followed for 120 ps. D is a sixth of the slope of the mean squared displacement, between a tenth and four tenths of the run, with an error from resampling the ions. A hop is a move of over 1.8 Å in 2 ps. A run counts if under a tenth of the other atoms ended over 2 Å from where they began, and either D is over three times its error with ten ions beyond 2 Å, or over twice its error with five beyond 6 Å.

| Time (ps) | 300 K (Å²) | 560 K (Å²) | 820 K (Å²) | 1090 K (Å²) | 1350 K (Å²) |
| --- | --- | --- | --- | --- | --- |
| 0.1 | 0.093 | 0.175 | 0.264 | 0.355 | 0.454 |
| 0.2 | 0.153 | 0.288 | 0.446 | 0.615 | 0.802 |
| 0.3 | 0.201 | 0.375 | 0.592 | 0.832 | 1.127 |
| 0.6 | 0.241 | 0.429 | 0.676 | 0.986 | 1.534 |
| 1.1 | 0.220 | 0.375 | 0.599 | 0.938 | 1.717 |
| 2.0 | 0.199 | 0.356 | 0.595 | 0.967 | 1.843 |
| 3.7 | 0.204 | 0.366 | 0.611 | 1.066 | 2.239 |
| 6.6 | 0.208 | 0.381 | 0.621 | 1.206 | 2.827 |
| 12.0 | 0.206 | 0.381 | 0.689 | 1.417 | 3.683 |
| 18.0 | 0.208 | 0.398 | 0.732 | 1.626 | 4.573 |
| 24.0 | 0.210 | 0.401 | 0.754 | 1.784 | 5.530 |
| 30.0 | 0.204 | 0.423 | 0.789 | 1.875 | 6.190 |
| 36.0 | 0.210 | 0.414 | 0.804 | 2.017 | 6.969 |
| 42.0 | 0.204 | 0.420 | 0.822 | 2.102 | 7.783 |
| 48.0 | 0.195 | 0.404 | 0.838 | 2.265 | 8.599 |

The Nernst–Einstein conductivity is σ = n q² D / kT, which takes the ions to move independently. The second conductivity uses the displacement of all the ions together over 5 ps, which includes their correlations but is noisier, and counts hops that are later undone. Where under two ions went beyond 6 Å, the motion may be only local, and both are upper limits.

| T (K) | Hops | Ions beyond 2 Å | Beyond 6 Å | Other atoms moved (%) | D (cm²/s) | Principal values of D (cm²/s) | σ, independent (S/cm) | σ, together (S/cm) |
| --- | --- | --- | --- | --- | --- | --- | --- | --- |
| 300 | 0 | 0 | 0 | 0 | not resolved |  |  |  |
| 560 | 3 | 3 | 0 | 0 | not resolved |  |  |  |
| 820 | 24 | 9 | 0 | 0 | not resolved |  |  |  |
| 1090 | 114 | 30 | 0 | 0 | at most 3.70e-7 ± 6.13e-8 | 4.90e-7, 4.08e-7, 2.12e-7 | 1.19e-2 | 5.13e-2 ± 9.12e-3 |
| 1350 | 537 | 121 | 6 | 4 | 2.24e-6 ± 2.57e-7 | 2.91e-6, 2.19e-6, 1.62e-6 | 5.50e-2 | 1.15e-1 ± 2.44e-2 |

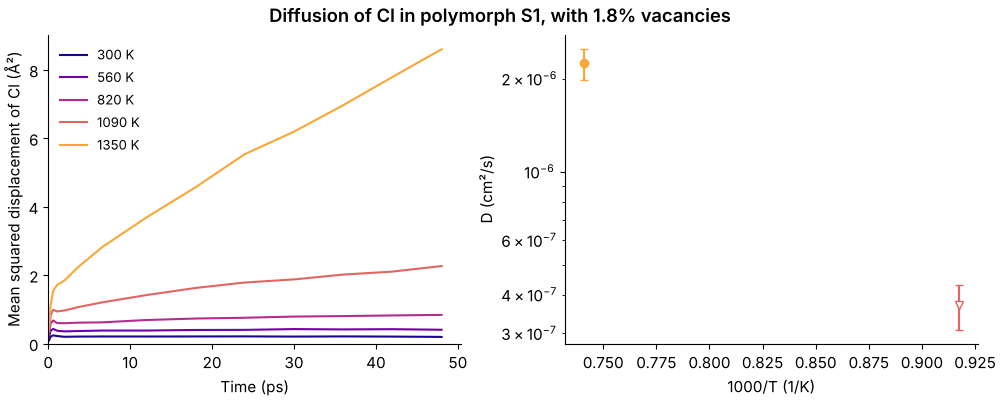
The mean squared displacement of Cl in polymorph S1 with 1.8% of its sites empty, and its diffusion coefficient against inverse temperature in the runs with a resolved D and an intact framework. Open triangles are upper limits, from runs in which under two ions went 6 Å, and no line is fitted to them.

At 1350 K the slope is 0.1345 Å²/ps, so D = 0.1345/6 Å²/ps = 2.24 × 10⁻⁶ cm²/s. There n = 165/9261 Å³ = 1.78 × 10²² cm⁻³, q = e and kT = 0.1163 eV. So σ = 1.78 × 10²² × 1.602 × 10⁻¹⁹ × 2.24 × 10⁻⁶ / 0.1163 = 5.50 × 10⁻² S/cm.

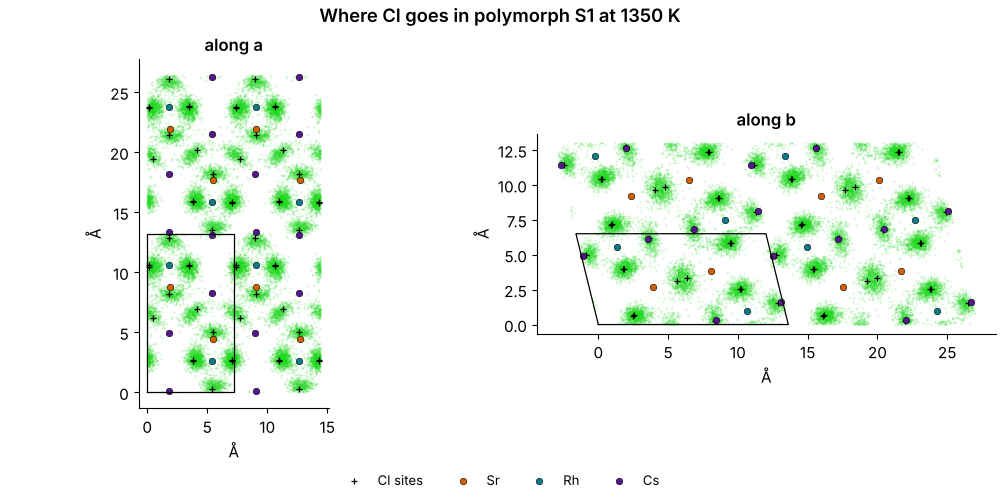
The positions that Cl took in polymorph S1 at 1350 K (small dots), from 41 frames folded into one cell and repeated. Crosses are its sites at rest, and circles the other atoms.

With 3 vacancies on 168 Cl sites (1.8%), Cl has a D of 2.2 × 10⁻⁶ cm²/s at 1350 K, which by Nernst and Einstein is a conductivity of 5.5 × 10⁻² S/cm. Under three of the runs that count showed ions travelling beyond 6 Å, which is too few for an activation energy. The number of vacancies was chosen and not calculated. The perfect crystal's D at 1350 K is 1.76 × 10⁻⁶/2.24 × 10⁻⁶ = 79% of that with vacancies at 1350 K. The perfect crystal's is only an upper limit, as under two of its atoms went 6 Å.
